# Infrared spectrum and reflectivity: Ba12Zr2Ti2Si3Ge3Pb2O36, polymorph F1

The nominal charges in Ba12Zr2Ti2Si3Ge3Pb2O36 are Ba +2, Zr +4, Ti +4, Si +4, Ge +4, Pb +4 and O -2.

The state of this polymorph that was run is F1-1.

## The lines

A vibration absorbs infrared light if it moves charge. Its dipole p is the sum over the atoms of the Born charge times the mass-weighted eigenvector over the root of the mass. The modes are from r²SCAN+rVV10 and the Born charges from r²SCAN, both in our DFT code. A line's strength, averaged over directions, is 974.88 |p|² in km/mol of cells, with p in e/√amu. For the strongest, at 497 cm⁻¹ (A), that is 974.88 × 2.79001 = 2719.9 km/mol, and the cell holds one formula unit.

| cm⁻¹ | µm | Symmetry | Strength (km/mol per formula unit) | Share of all (%) | Share along x, y, z (%) | Kinetic energy and motion |
| --- | --- | --- | --- | --- | --- | --- |
| 51.4 | 194.5 | A | 5.75 | 0.0 | 95 0 5 | O 65%, Ba 25% |
| 54.3 | 184.3 | A | 103 | 0.2 | 97 3 0 | Ba 84% |
| 58.7 | 170.3 | A | 15.5 | 0.0 | 97 3 0 | Ba 83% |
| 65.3 | 153.1 | A | 1.87 | 0.0 | 87 2 12 | Ba 75% |
| 66.1 | 151.4 | A | 3.65 | 0.0 | 10 48 41 | Ba 85% |
| 67.9 | 147.3 | A | 7.34 | 0.0 | 3 39 57 | Ba 76% |
| 73.6 | 135.9 | A | 2.60 | 0.0 | 32 17 51 | Ba 88% |
| 76.7 | 130.4 | A | 2.34 | 0.0 | 29 49 22 | Ba 84% |
| 78.6 | 127.3 | A | 16.4 | 0.0 | 1 92 7 | Ba 75%, O 15% |
| 78.9 | 126.7 | A | 43.8 | 0.1 | 2 96 2 | Ba 77% |
| 79.7 | 125.5 | A | 6.04 | 0.0 | 20 63 17 | Ba 75% |
| 83.0 | 120.4 | A | 14.7 | 0.0 | 4 85 11 | Ba 85% |
| 84.4 | 118.5 | A | 11.1 | 0.0 | 8 60 33 | Ba 87% |
| 85.8 | 116.5 | A | 37.4 | 0.1 | 69 31 0 | Ba 84% |
| 86.2 | 116.0 | A | 1.97 | 0.0 | 18 10 72 | Ba 92% |
| 87.3 | 114.5 | A | 15.3 | 0.0 | 17 2 81 | Ba 71%, Pb 17% |
| 88.3 | 113.3 | A | 3.05 | 0.0 | 21 10 69 | Ba 85% |
| 90.1 | 110.9 | A | 3.73 | 0.0 | 2 93 5 | Ba 83% |
| 92.8 | 107.8 | A | 55.3 | 0.1 | 53 30 17 | Ba 64%, Pb 22% |
| 95.8 | 104.4 | A | 3.36 | 0.0 | 16 44 40 | Ba 73%, O 19% |
| 97.1 | 103.0 | A | 13.2 | 0.0 | 0 42 58 | Ba 80% |
| 97.8 | 102.3 | A | 42.1 | 0.1 | 6 4 90 | Ba 72%, Pb 17% |
| 98.8 | 101.2 | A | 18.4 | 0.0 | 5 95 0 | Ba 80% |
| 99.6 | 100.4 | A | 19.7 | 0.0 | 16 70 14 | Ba 87% |
| 100.6 | 99.4 | A | 60.3 | 0.1 | 4 86 10 | Ba 79% |
| 103.9 | 96.3 | A | 3.54 | 0.0 | 25 68 7 | Ba 84% |
| 106.1 | 94.2 | A | 20.8 | 0.0 | 1 92 7 | Ba 62%, O 30% |
| 107.6 | 92.9 | A | 29.4 | 0.1 | 14 1 85 | Ba 84% |
| 108.6 | 92.0 | A | 19.9 | 0.0 | 7 23 69 | Ba 82% |
| 111.0 | 90.1 | A | 24.1 | 0.0 | 0 86 14 | Ba 91% |
| 112.9 | 88.6 | A | 147 | 0.3 | 38 61 2 | Ba 63% |
| 114.1 | 87.7 | A | 176 | 0.3 | 47 53 0 | Ba 64% |
| 115.6 | 86.5 | A | 98.8 | 0.2 | 0 0 99 | Ba 72% |
| 116.4 | 85.9 | A | 73.9 | 0.1 | 47 48 5 | Ba 44%, Pb 37% |
| 119.2 | 83.9 | A | 6.78 | 0.0 | 60 35 5 | Ba 83% |
| 122.6 | 81.6 | A | 131 | 0.2 | 0 19 81 | Ba 52%, O 32% |
| 123.9 | 80.7 | A | 27.1 | 0.1 | 70 0 29 | O 53%, Zr 18%, Ba 17% |
| 124.9 | 80.1 | A | 20.4 | 0.0 | 58 24 18 | Ba 57%, O 24% |
| 125.0 | 80.0 | A | 332 | 0.6 | 23 61 16 | O 28%, Ba 24%, Pb 20% |
| 128.1 | 78.1 | A | 125 | 0.2 | 68 32 1 | O 34%, Ba 32%, Pb 18% |
| 128.4 | 77.9 | A | 26.5 | 0.0 | 10 0 89 | Ba 44%, O 30%, Pb 17% |
| 130.9 | 76.4 | A | 28.3 | 0.1 | 19 27 54 | Ba 47%, O 31% |
| 136.5 | 73.3 | A | 88.1 | 0.2 | 0 49 50 | O 57%, Ba 24% |
| 141.8 | 70.5 | A | 169 | 0.3 | 55 1 44 | Ba 49%, O 23%, Pb 22% |
| 144.5 | 69.2 | A | 679 | 1.3 | 1 2 97 | O 38%, Ba 35% |
| 144.9 | 69.0 | A | 490 | 0.9 | 50 13 36 | O 52%, Ba 25% |
| 148.2 | 67.5 | A | 414 | 0.8 | 78 7 15 | O 65% |
| 150.5 | 66.4 | A | 39.7 | 0.1 | 13 21 66 | O 41%, Ge 24%, Ba 18% |
| 153.6 | 65.1 | A | 87.8 | 0.2 | 46 0 54 | O 62%, Ba 23% |
| 156.2 | 64.0 | A | 137 | 0.3 | 1 5 94 | O 38%, Ba 28%, Pb 20% |
| 157.4 | 63.5 | A | 656 | 1.2 | 79 20 1 | O 49%, Ba 25%, Ge 16% |
| 161.0 | 62.1 | A | 645 | 1.2 | 35 51 14 | O 54% |
| 162.5 | 61.5 | A | 766 | 1.4 | 98 2 0 | O 52%, Ba 16% |
| 165.1 | 60.6 | A | 490 | 0.9 | 67 10 23 | O 62% |
| 170.0 | 58.8 | A | 400 | 0.7 | 29 70 0 | O 56% |
| 170.8 | 58.5 | A | 138 | 0.3 | 53 8 39 | O 60% |
| 173.0 | 57.8 | A | 40.5 | 0.1 | 0 20 80 | O 57%, Ge 23% |
| 175.7 | 56.9 | A | 30.9 | 0.1 | 74 5 21 | O 73% |
| 176.2 | 56.7 | A | 353 | 0.7 | 14 68 18 | O 47%, Ti 17% |
| 177.4 | 56.4 | A | 413 | 0.8 | 8 92 0 | O 66% |
| 179.7 | 55.7 | A | 665 | 1.2 | 0 97 2 | O 63% |
| 181.7 | 55.0 | A | 160 | 0.3 | 6 15 79 | O 74% |
| 183.4 | 54.5 | A | 338 | 0.6 | 0 100 0 | O 58% |
| 186.2 | 53.7 | A | 24.9 | 0.0 | 2 2 96 | O 70% |
| 186.9 | 53.5 | A | 122 | 0.2 | 34 63 3 | O 70% |
| 191.3 | 52.3 | A | 61.8 | 0.1 | 5 11 84 | O 75% |
| 194.3 | 51.5 | A | 45.1 | 0.1 | 20 0 80 | O 74% |
| 194.5 | 51.4 | A | 51.1 | 0.1 | 3 73 24 | O 78% |
| 198.9 | 50.3 | A | 416 | 0.8 | 2 0 98 | O 65% |
| 199.6 | 50.1 | A | 7.39 | 0.0 | 60 39 0 | O 74% |
| 203.2 | 49.2 | A | 91.6 | 0.2 | 4 49 48 | O 72% |
| 204.0 | 49.0 | A | 102 | 0.2 | 4 2 94 | O 71% |
| 209.8 | 47.7 | A | 604 | 1.1 | 31 68 2 | O 71% |
| 212.3 | 47.1 | A | 55.1 | 0.1 | 3 47 50 | O 81% |
| 219.8 | 45.5 | A | 35.0 | 0.1 | 78 13 9 | O 73% |
| 220.0 | 45.5 | A | 10.5 | 0.0 | 1 4 96 | O 67%, Ge 22% |
| 224.5 | 44.5 | A | 115 | 0.2 | 0 5 94 | O 76% |
| 228.4 | 43.8 | A | 16.8 | 0.0 | 2 58 40 | O 78% |
| 229.9 | 43.5 | A | 218 | 0.4 | 48 3 50 | O 74% |
| 231.4 | 43.2 | A | 112 | 0.2 | 46 54 0 | O 77% |
| 233.2 | 42.9 | A | 271 | 0.5 | 0 40 60 | O 76% |
| 236.1 | 42.4 | A | 661 | 1.2 | 23 76 1 | O 75% |
| 238.9 | 41.9 | A | 311 | 0.6 | 95 4 1 | O 81% |
| 241.8 | 41.4 | A | 65.7 | 0.1 | 20 72 8 | O 76% |
| 243.9 | 41.0 | A | 438 | 0.8 | 23 15 63 | O 72% |
| 249.7 | 40.0 | A | 4.08 | 0.0 | 0 12 88 | O 61%, Zr 20% |
| 252.4 | 39.6 | A | 7.52 | 0.0 | 15 61 24 | O 63%, Zr 31% |
| 256.5 | 39.0 | A | 166 | 0.3 | 77 18 5 | O 66% |
| 261.6 | 38.2 | A | 82.8 | 0.2 | 97 1 3 | O 85% |
| 265.4 | 37.7 | A | 206 | 0.4 | 87 12 0 | O 78% |
| 266.0 | 37.6 | A | 779 | 1.4 | 92 6 2 | O 83% |
| 267.5 | 37.4 | A | 106 | 0.2 | 65 1 34 | O 78% |
| 269.0 | 37.2 | A | 324 | 0.6 | 98 1 1 | O 76%, Zr 17% |
| 274.3 | 36.5 | A | 343 | 0.6 | 31 3 66 | O 57%, Zr 26% |
| 278.4 | 35.9 | A | 624 | 1.2 | 11 23 66 | O 75% |
| 281.8 | 35.5 | A | 1109 | 2.1 | 59 33 8 | O 69%, Zr 22% |
| 282.4 | 35.4 | A | 275 | 0.5 | 65 33 2 | O 76%, Zr 18% |
| 284.0 | 35.2 | A | 285 | 0.5 | 6 64 30 | O 80% |
| 288.7 | 34.6 | A | 878 | 1.6 | 3 1 96 | O 84% |
| 291.4 | 34.3 | A | 28.7 | 0.1 | 1 28 71 | O 76%, Zr 18% |
| 297.9 | 33.6 | A | 18.2 | 0.0 | 45 1 55 | O 85% |
| 305.3 | 32.8 | A | 195 | 0.4 | 14 63 22 | O 82% |
| 305.6 | 32.7 | A | 191 | 0.4 | 89 11 0 | O 79% |
| 310.9 | 32.2 | A | 462 | 0.9 | 46 7 47 | O 86% |
| 312.6 | 32.0 | A | 200 | 0.4 | 46 36 18 | O 65%, Ti 24% |
| 316.8 | 31.6 | A | 317 | 0.6 | 52 47 0 | O 60%, Ti 22% |
| 318.1 | 31.4 | A | 207 | 0.4 | 27 65 7 | O 83% |
| 324.8 | 30.8 | A | 326 | 0.6 | 50 1 48 | O 84% |
| 326.5 | 30.6 | A | 683 | 1.3 | 13 84 4 | O 88% |
| 328.4 | 30.5 | A | 65.6 | 0.1 | 82 4 15 | O 90% |
| 331.2 | 30.2 | A | 686 | 1.3 | 4 96 0 | O 86% |
| 332.1 | 30.1 | A | 393 | 0.7 | 27 62 11 | O 75% |
| 336.4 | 29.7 | A | 493 | 0.9 | 11 31 57 | O 81% |
| 347.5 | 28.8 | A | 173 | 0.3 | 55 24 22 | O 76% |
| 352.8 | 28.3 | A | 283 | 0.5 | 26 30 44 | O 76% |
| 353.8 | 28.3 | A | 40.3 | 0.1 | 29 21 49 | O 75% |
| 361.9 | 27.6 | A | 104 | 0.2 | 1 20 80 | O 89% |
| 366.0 | 27.3 | A | 125 | 0.2 | 74 25 1 | O 83% |
| 369.0 | 27.1 | A | 78.4 | 0.1 | 1 17 82 | O 87% |
| 375.0 | 26.7 | A | 245 | 0.5 | 22 9 69 | O 84% |
| 376.6 | 26.6 | A | 192 | 0.4 | 0 2 98 | O 89% |
| 383.9 | 26.0 | A | 751 | 1.4 | 1 0 99 | O 82% |
| 388.4 | 25.7 | A | 21.0 | 0.0 | 1 3 96 | O 85% |
| 390.7 | 25.6 | A | 26.4 | 0.0 | 1 37 62 | O 79% |
| 397.5 | 25.2 | A | 342 | 0.6 | 3 33 63 | O 88% |
| 403.0 | 24.8 | A | 222 | 0.4 | 90 3 6 | O 76% |
| 406.6 | 24.6 | A | 396 | 0.7 | 84 0 16 | O 81% |
| 414.4 | 24.1 | A | 451 | 0.8 | 86 14 0 | O 77% |
| 416.3 | 24.0 | A | 285 | 0.5 | 57 28 15 | O 78% |
| 421.1 | 23.7 | A | 93.8 | 0.2 | 0 65 35 | O 83% |
| 424.5 | 23.6 | A | 4.01 | 0.0 | 38 27 35 | O 91% |
| 433.0 | 23.1 | A | 13.9 | 0.0 | 2 63 35 | O 94% |
| 440.0 | 22.7 | A | 102 | 0.2 | 20 54 26 | O 87% |
| 458.3 | 21.8 | A | 20.4 | 0.0 | 4 67 29 | O 70%, Si 28% |
| 463.3 | 21.6 | A | 129 | 0.2 | 3 0 97 | O 67%, Si 30% |
| 468.2 | 21.4 | A | 6.49 | 0.0 | 0 53 47 | O 75%, Si 24% |
| 476.1 | 21.0 | A | 141 | 0.3 | 30 66 4 | O 74%, Si 22% |
| 477.9 | 20.9 | A | 117 | 0.2 | 47 8 45 | O 71%, Si 24% |
| 496.8 | 20.1 | A | 2720 | 5.0 | 71 29 0 | O 96% |
| 507.4 | 19.7 | A | 408 | 0.8 | 22 40 38 | O 78%, Si 21% |
| 521.8 | 19.2 | A | 140 | 0.3 | 23 71 6 | O 87% |
| 524.3 | 19.1 | A | 6.43 | 0.0 | 40 6 54 | O 59%, Si 40% |
| 529.3 | 18.9 | A | 336 | 0.6 | 43 56 1 | O 63%, Si 34% |
| 542.4 | 18.4 | A | 279 | 0.5 | 60 9 31 | O 57%, Si 38% |
| 561.4 | 17.8 | A | 1734 | 3.2 | 21 72 6 | O 97% |
| 568.2 | 17.6 | A | 239 | 0.4 | 30 12 58 | O 88% |
| 581.3 | 17.2 | A | 2472 | 4.6 | 2 2 95 | O 96% |
| 601.1 | 16.6 | A | 183 | 0.3 | 1 1 98 | O 93% |
| 624.7 | 16.0 | A | 48.9 | 0.1 | 46 34 20 | O 92% |
| 646.2 | 15.5 | A | 144 | 0.3 | 67 29 4 | O 91% |
| 648.0 | 15.4 | A | 780 | 1.4 | 22 4 75 | O 92% |
| 669.7 | 14.9 | A | 251 | 0.5 | 77 10 13 | O 93% |
| 675.9 | 14.8 | A | 2634 | 4.9 | 90 10 0 | O 92% |
| 679.9 | 14.7 | A | 1617 | 3.0 | 0 80 20 | O 83% |
| 702.6 | 14.2 | A | 1399 | 2.6 | 1 90 9 | O 84% |
| 718.0 | 13.9 | A | 240 | 0.4 | 9 70 22 | O 75%, Ti 22% |
| 748.4 | 13.4 | A | 747 | 1.4 | 93 0 7 | O 84% |
| 760.5 | 13.1 | A | 1119 | 2.1 | 9 31 60 | O 81% |
| 769.1 | 13.0 | A | 678 | 1.3 | 0 96 4 | O 83% |
| 775.3 | 12.9 | A | 62.4 | 0.1 | 24 74 3 | O 84% |
| 785.6 | 12.7 | A | 759 | 1.4 | 3 2 95 | O 87% |
| 798.6 | 12.5 | A | 447 | 0.8 | 93 2 4 | O 86% |
| 803.6 | 12.4 | A | 234 | 0.4 | 30 68 3 | O 87% |
| 806.7 | 12.4 | A | 100 | 0.2 | 11 5 84 | O 89% |
| 813.0 | 12.3 | A | 2294 | 4.3 | 32 65 3 | O 70%, Si 30%; stretches Si–O |
| 822.0 | 12.2 | A | 410 | 0.8 | 27 2 71 | O 82% |
| 843.3 | 11.9 | A | 839 | 1.6 | 5 6 89 | O 78%, Si 21%; stretches Si–O |
| 845.4 | 11.8 | A | 53.2 | 0.1 | 1 98 1 | O 84%; stretches Si–O |
| 856.4 | 11.7 | A | 253 | 0.5 | 0 0 99 | O 76%, Si 22%; stretches Si–O |
| 862.3 | 11.6 | A | 107 | 0.2 | 18 0 82 | O 87%; stretches Si–O |
| 872.6 | 11.5 | A | 254 | 0.5 | 34 8 58 | O 89%; stretches Si–O |
| 880.0 | 11.4 | A | 257 | 0.5 | 52 19 30 | O 84%; stretches Si–O |
| 881.1 | 11.3 | A | 687 | 1.3 | 0 0 100 | O 83%, Si 16%; stretches Si–O |
| 891.9 | 11.2 | A | 142 | 0.3 | 45 28 27 | O 76%, Si 23%; stretches Si–O |
| 991.9 | 10.1 | A | 757 | 1.4 | 10 58 32 | O 52%, Si 47%; stretches Si–O |
| 1007.8 | 9.9 | A | 1038 | 1.9 | 62 38 0 | O 52%, Si 48%; stretches Si–O |
| 1022.6 | 9.8 | A | 378 | 0.7 | 68 30 2 | O 52%, Si 48%; stretches Si–O |

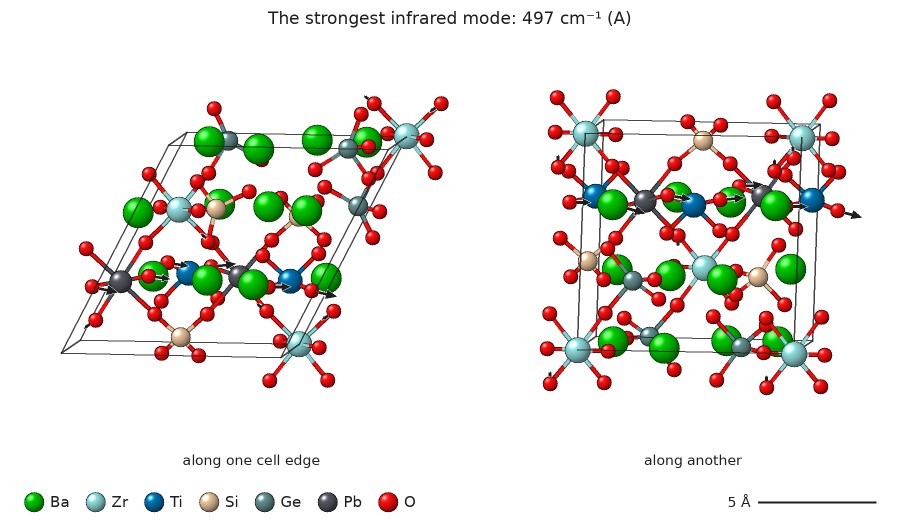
The strongest infrared mode of polymorph F1 of Ba12Zr2Ti2Si3Ge3Pb2O36, at 497 cm⁻¹ (A). Its kinetic energy and motion: O 96%. The arrows give the atoms' displacements, much enlarged and seen along two edges of the cell. Those under 15% of the largest are left out.

## The spectrum

A line's oscillator tensor is S(αβ) = 4π(e²/4πε₀) p(α) p(β)/V, with e²/4πε₀ = 14.400 eV Å and V = 861.43 Å³, times 521.47² to put it in cm⁻². With ε∞, from the permittivity's run, in the last row:

| cm⁻¹ | S xx | yy | zz | yz | xz | xy |
| --- | --- | --- | --- | --- | --- | --- |
| 51.4 | 321 | 0 | 15 | 1 | 70 | 5 |
| 54.3 | 5861 | 155 | 0 | -6 | -37 | 952 |
| 58.7 | 878 | 28 | 0 | 0 | 1 | 157 |
| 65.3 | 95 | 2 | 13 | -5 | 35 | -14 |
| 66.1 | 22 | 103 | 88 | 95 | -44 | -48 |
| 67.9 | 14 | 169 | 246 | -204 | 60 | -50 |
| 73.6 | 48 | 26 | 78 | 45 | -61 | -35 |
| 76.7 | 40 | 67 | 30 | 45 | -35 | -52 |
| 78.6 | 9 | 887 | 65 | -241 | -24 | 88 |
| 78.9 | 47 | 2454 | 64 | -397 | -55 | 338 |
| 79.7 | 70 | 223 | 61 | 116 | -65 | -125 |
| 83.0 | 32 | 731 | 99 | -269 | -56 | 153 |
| 84.4 | 50 | 387 | 211 | 286 | -102 | -139 |
| 85.8 | 1506 | 687 | 1 | -30 | 44 | -1017 |
| 86.2 | 21 | 12 | 83 | -31 | 41 | -16 |
| 87.3 | 156 | 13 | 724 | 99 | -336 | -46 |
| 88.3 | 38 | 18 | 123 | -47 | 68 | -26 |
| 90.1 | 5 | 203 | 10 | 45 | -7 | -32 |
| 92.8 | 1728 | 977 | 538 | -725 | 964 | -1299 |
| 95.8 | 31 | 87 | 79 | -83 | 49 | -52 |
| 97.1 | 2 | 326 | 447 | 381 | -30 | -25 |
| 97.8 | 148 | 107 | 2209 | -486 | 572 | -126 |
| 98.8 | 49 | 1024 | 5 | 72 | 16 | 224 |
| 99.6 | 188 | 808 | 160 | 359 | -173 | -390 |
| 100.6 | 129 | 3057 | 350 | 1034 | -212 | -628 |
| 103.9 | 52 | 140 | 15 | -47 | -28 | 85 |
| 106.1 | 12 | 1118 | 91 | 319 | 33 | 115 |
| 107.6 | 234 | 22 | 1465 | 181 | 586 | 73 |
| 108.6 | 83 | 273 | 808 | 470 | -259 | -151 |
| 111.0 | 1 | 1218 | 194 | 486 | 12 | 31 |
| 112.9 | 3244 | 5232 | 144 | -869 | 685 | -4120 |
| 114.1 | 4870 | 5437 | 15 | -283 | 268 | -5146 |
| 115.6 | 27 | 6 | 5754 | -193 | 394 | -13 |
| 116.4 | 2037 | 2097 | 195 | -640 | -631 | 2067 |
| 119.2 | 237 | 139 | 21 | -54 | 71 | -182 |
| 122.6 | 0 | 1469 | 6185 | 3014 | 12 | 6 |
| 123.9 | 1118 | 4 | 466 | -42 | -722 | 65 |
| 124.9 | 693 | 284 | 220 | -250 | 391 | -444 |
| 125.0 | 4518 | 11900 | 3037 | -6012 | -3704 | 7333 |
| 128.1 | 4980 | 2319 | 52 | 346 | 508 | 3398 |
| 128.4 | 159 | 8 | 1385 | 104 | -469 | -35 |
| 130.9 | 314 | 451 | 895 | 636 | 530 | 376 |
| 136.5 | 21 | 2547 | 2596 | 2571 | -232 | -230 |
| 141.8 | 5427 | 115 | 4350 | -706 | 4859 | -789 |
| 144.5 | 362 | 665 | 38734 | -5075 | -3742 | 490 |
| 144.9 | 14422 | 3824 | 10448 | 6321 | 12275 | 7427 |
| 148.2 | 19032 | 1641 | 3607 | -2433 | -8285 | 5589 |
| 150.5 | 307 | 477 | 1541 | -858 | -688 | 383 |
| 153.6 | 2374 | 8 | 2765 | -151 | -2562 | 140 |
| 156.2 | 70 | 385 | 7598 | -1711 | 727 | -164 |
| 157.4 | 30218 | 7809 | 423 | -1818 | 3576 | -15361 |
| 161.0 | 13227 | 19309 | 5242 | 10061 | 8327 | 15981 |
| 162.5 | 43868 | 1009 | 1 | -34 | 227 | -6654 |
| 165.1 | 19260 | 2742 | 6707 | 4288 | -11365 | -7267 |
| 170.0 | 6886 | 16507 | 29 | -689 | 445 | -10662 |
| 170.8 | 4257 | 655 | 3168 | -1440 | -3672 | 1670 |
| 173.0 | 1 | 482 | 1888 | 954 | -34 | -17 |
| 175.7 | 1332 | 96 | 380 | 191 | -711 | -357 |
| 176.2 | 2905 | 13990 | 3815 | -7306 | 3329 | -6375 |
| 177.4 | 1935 | 22267 | 5 | 328 | 97 | 6563 |
| 179.7 | 114 | 37878 | 952 | 6005 | 330 | 2080 |
| 181.7 | 586 | 1404 | 7407 | 3225 | 2083 | 907 |
| 183.4 | 46 | 19742 | 4 | -274 | -13 | 950 |
| 186.2 | 34 | 29 | 1397 | -201 | 218 | -31 |
| 186.9 | 2420 | 4498 | 206 | -963 | 706 | -3299 |
| 191.3 | 171 | 397 | 3053 | -1101 | 721 | -260 |
| 194.3 | 518 | 0 | 2124 | -24 | -1049 | 12 |
| 194.5 | 100 | 2187 | 709 | 1245 | -266 | -467 |
| 198.9 | 492 | 105 | 23759 | 1577 | -3418 | -227 |
| 199.6 | 261 | 170 | 2 | 18 | -22 | -211 |
| 203.2 | 189 | 2612 | 2565 | -2589 | 696 | -702 |
| 204.0 | 224 | 135 | 5608 | 869 | -1121 | -174 |
| 209.8 | 10822 | 23999 | 575 | -3714 | -2494 | 16116 |
| 212.3 | 97 | 1517 | 1614 | 1565 | 396 | 384 |
| 219.8 | 1602 | 257 | 193 | 222 | 556 | 641 |
| 220.0 | 3 | 24 | 585 | 118 | -44 | -9 |
| 224.5 | 27 | 355 | 6330 | -1499 | 417 | -99 |
| 228.4 | 15 | 574 | 393 | 475 | 77 | 94 |
| 229.9 | 6080 | 320 | 6369 | -1427 | 6223 | -1395 |
| 231.4 | 3032 | 3550 | 0 | 9 | 8 | 3281 |
| 233.2 | 0 | 6410 | 9486 | -7798 | 58 | -48 |
| 236.1 | 8838 | 29452 | 457 | 3670 | -2011 | -16134 |
| 238.9 | 17247 | 766 | 181 | 373 | -1768 | -3634 |
| 241.8 | 759 | 2792 | 301 | -916 | 478 | -1456 |
| 243.9 | 5879 | 3731 | 16039 | 7736 | -9711 | -4684 |
| 249.7 | 0 | 28 | 210 | -77 | -2 | 1 |
| 252.4 | 64 | 270 | 106 | 169 | -83 | -132 |
| 256.5 | 7481 | 1789 | 479 | 925 | 1892 | 3658 |
| 261.6 | 4687 | 37 | 130 | -69 | -781 | 416 |
| 265.4 | 10519 | 1492 | 39 | 243 | 644 | 3961 |
| 266.0 | 41953 | 2593 | 1080 | 1674 | 6733 | 10429 |
| 267.5 | 4008 | 72 | 2134 | -391 | -2925 | 536 |
| 269.0 | 18595 | 283 | 131 | -193 | -1562 | 2295 |
| 274.3 | 6239 | 574 | 13289 | -2762 | -9106 | 1893 |
| 278.4 | 4115 | 8418 | 24058 | -14231 | -9950 | 5886 |
| 281.8 | 38559 | 21303 | 5129 | 10453 | 14063 | 28661 |
| 282.4 | 10465 | 5298 | 362 | -1385 | 1946 | -7446 |
| 284.0 | 1002 | 10605 | 5093 | 7349 | -2259 | -3260 |
| 288.7 | 1437 | 439 | 49560 | 4662 | 8438 | 794 |
| 291.4 | 14 | 469 | 1196 | 749 | 131 | 82 |
| 297.9 | 477 | 6 | 583 | -59 | -527 | 53 |
| 305.3 | 1620 | 7264 | 2570 | -4321 | -2041 | 3431 |
| 305.6 | 9888 | 1257 | 24 | 175 | 491 | 3526 |
| 310.9 | 12412 | 1902 | 12768 | -4928 | 12589 | -4859 |
| 312.6 | 5396 | 4228 | 2105 | 2983 | 3370 | 4776 |
| 316.8 | 9711 | 8785 | 59 | -718 | -755 | 9236 |
| 318.1 | 3283 | 7942 | 909 | -2687 | -1727 | 5106 |
| 324.8 | 9621 | 255 | 9201 | -1533 | -9408 | 1567 |
| 326.5 | 5051 | 33541 | 1410 | 6877 | -2669 | -13016 |
| 328.4 | 3136 | 140 | 569 | 282 | 1336 | 663 |
| 331.2 | 1676 | 38512 | 16 | -786 | 164 | -8033 |
| 332.1 | 6187 | 14307 | 2536 | -6023 | 3961 | -9408 |
| 336.4 | 3311 | 9069 | 16502 | 12233 | -7391 | -5479 |
| 347.5 | 5550 | 2399 | 2186 | -2290 | 3483 | -3649 |
| 352.8 | 4374 | 4943 | 7273 | 5996 | -5640 | -4649 |
| 353.8 | 695 | 501 | 1162 | -763 | 899 | -590 |
| 361.9 | 53 | 1193 | 4852 | 2406 | 508 | 252 |
| 366.0 | 5392 | 1856 | 62 | 338 | -576 | -3163 |
| 369.0 | 40 | 777 | 3775 | -1713 | 390 | -177 |
| 375.0 | 3130 | 1269 | 9960 | -3556 | 5583 | -1993 |
| 376.6 | 4 | 228 | 11039 | 1587 | -218 | -31 |
| 383.9 | 464 | 156 | 43372 | 2605 | -4488 | -270 |
| 388.4 | 8 | 37 | 1187 | 208 | -99 | -17 |
| 390.7 | 12 | 578 | 958 | -744 | -108 | 84 |
| 397.5 | 677 | 6683 | 12705 | -9214 | -2932 | 2127 |
| 403.0 | 11722 | 432 | 837 | -602 | -3132 | 2252 |
| 406.6 | 19369 | 51 | 3772 | 438 | 8548 | 992 |
| 414.4 | 22724 | 3621 | 101 | 605 | 1516 | 9071 |
| 416.3 | 9546 | 4681 | 2443 | -3381 | -4829 | 6685 |
| 421.1 | 3 | 3582 | 1910 | -2616 | -71 | 98 |
| 424.5 | 90 | 63 | 81 | 72 | 86 | 76 |
| 433.0 | 15 | 512 | 286 | 382 | 65 | 88 |
| 440.0 | 1208 | 3208 | 1565 | -2241 | 1375 | -1969 |
| 458.3 | 46 | 800 | 349 | -529 | 127 | -192 |
| 463.3 | 209 | 0 | 7359 | 13 | 1240 | 2 |
| 468.2 | 0 | 200 | 180 | -190 | 4 | -4 |
| 476.1 | 2460 | 5465 | 313 | -1309 | -878 | 3667 |
| 477.9 | 3220 | 558 | 3066 | -1308 | 3142 | -1340 |
| 496.8 | 113345 | 45989 | 36 | 1295 | 2033 | 72199 |
| 507.4 | 5320 | 9543 | 9028 | 9282 | -6931 | -7125 |
| 521.8 | 1853 | 5823 | 528 | -1753 | -989 | 3285 |
| 524.3 | 152 | 21 | 204 | 66 | -176 | -57 |
| 529.3 | 8484 | 11000 | 208 | -1513 | 1329 | -9660 |
| 542.4 | 9794 | 1470 | 5074 | -2731 | 7049 | -3794 |
| 561.4 | 21391 | 73629 | 6569 | -21992 | 11854 | -39686 |
| 568.2 | 4218 | 1722 | 8089 | 3732 | -5841 | -2695 |
| 581.3 | 3515 | 3552 | 137801 | 22125 | -22009 | -3534 |
| 601.1 | 55 | 125 | 10531 | -1149 | 764 | -83 |
| 624.7 | 1316 | 971 | 579 | -750 | 873 | -1131 |
| 646.2 | 5678 | 2431 | 315 | -876 | -1338 | 3715 |
| 648.0 | 9897 | 1725 | 34099 | 7670 | 18370 | 4132 |
| 669.7 | 11328 | 1525 | 1861 | -1684 | -4591 | 4156 |
| 675.9 | 139238 | 15052 | 28 | 652 | -1983 | -45780 |
| 679.9 | 0 | 76145 | 18593 | 37627 | 52 | 105 |
| 702.6 | 752 | 73975 | 7238 | -23139 | 2333 | -7459 |
| 718.0 | 1196 | 9822 | 3035 | -5460 | -1905 | 3427 |
| 748.4 | 40719 | 1 | 3071 | 57 | 11182 | 209 |
| 760.5 | 6170 | 20018 | 39376 | -28076 | -15587 | 11114 |
| 769.1 | 92 | 38195 | 1426 | -7380 | -362 | 1871 |
| 775.3 | 862 | 2699 | 98 | -514 | 291 | -1526 |
| 785.6 | 1473 | 765 | 42249 | 5686 | 7889 | 1062 |
| 798.6 | 24465 | 637 | 1117 | -844 | 5228 | -3947 |
| 803.6 | 4090 | 9276 | 357 | -1820 | -1208 | 6159 |
| 806.7 | 638 | 303 | 4946 | 1224 | -1777 | -440 |
| 813.0 | 43283 | 87111 | 4049 | -18781 | 13239 | -61404 |
| 822.0 | 6472 | 381 | 17143 | 2554 | -10533 | -1570 |
| 843.3 | 2240 | 3051 | 43867 | 11570 | -9912 | -2614 |
| 845.4 | 24 | 3064 | 31 | 309 | 27 | 273 |
| 856.4 | 74 | 1 | 14728 | 96 | -1042 | -7 |
| 862.3 | 1116 | 6 | 5159 | -180 | -2400 | 84 |
| 872.6 | 5075 | 1133 | 8674 | -3134 | 6635 | -2398 |
| 880.0 | 7757 | 2814 | 4489 | 3554 | 5901 | 4672 |
| 881.1 | 168 | 8 | 40090 | 570 | 2592 | 37 |
| 891.9 | 3771 | 2302 | 2244 | 2273 | 2909 | 2946 |
| 991.9 | 4285 | 25687 | 14407 | 19238 | -7858 | -10492 |
| 1007.8 | 37705 | 23068 | 29 | -816 | -1044 | 29492 |
| 1022.6 | 15004 | 6586 | 533 | -1874 | -2828 | 9941 |
| ε∞ | 4.107 | 4.088 | 3.996 | 0.000 | 0.002 | -0.014 |

Each line is a damped oscillator, which adds S/(ω₀² − ω² − iγω) to ε∞. A harmonic calculation gives no γ, so for drawing and tabulating the curves it is set to 3 cm⁻¹ plus 2% of ω₀, which is a setting and not a result. The peaks' heights rest on that, and their areas don't. With the complex index N = √ε, the reflectivity at normal incidence is |(N − 1)/(N + 1)|² and the absorption coefficient is 4πω Im N, with ω in cm⁻¹. Where a line is strong enough for its longitudinal frequency to lie well above it compared with the damping, the real part of the permittivity along its polarisation is negative over much of the range between the two, so light of that polarisation is strongly reflected there (a reststrahlen band), with a peak reflectivity that depends on the assumed damping. The permittivity has off-diagonal entries, which mix the polarisations, so these curves from its diagonal are approximate.

| cm⁻¹ | ε xx (real, imaginary) | ε yy (real, imaginary) | ε zz (real, imaginary) | Reflectivity along x, y, z (%) | Mean absorption (cm⁻¹) |
| --- | --- | --- | --- | --- | --- |
| 15 | 21.33, 0.11 | 18.53, 0.06 | 16.06, 0.04 | 41.5 38.8 36.1 | 1.46 |
| 30 | 22.53, 0.31 | 19.01, 0.13 | 16.40, 0.09 | 42.5 39.3 36.5 | 7.33 |
| 45 | 27.07, 1.63 | 20.03, 0.27 | 17.06, 0.17 | 46.0 40.3 37.2 | 39.0 |
| 60 | 11.45, 5.96 | 21.53, 0.71 | 18.29, 0.38 | 33.2 41.7 38.6 | 245 |
| 75 | 20.56, 1.26 | 27.01, 3.65 | 19.66, 1.00 | 40.8 46.1 40.0 | 189 |
| 90 | 22.97, 3.79 | 22.98, 4.11 | 21.49, 2.95 | 43.3 43.3 41.9 | 429 |
| 105 | 27.78, 3.12 | 24.14, 7.48 | 23.76, 4.46 | 46.6 45.1 44.0 | 662 |
| 120 | 26.14, 8.13 | 20.50, 10.92 | 25.22, 10.81 | 46.6 44.3 47.0 | 1511 |
| 135 | 31.71, 7.45 | 16.62, 6.78 | 30.75, 11.15 | 49.5 39.0 49.9 | 1393 |
| 150 | 23.22, 31.93 | 24.73, 8.28 | -8.48, 22.66 | 56.7 45.7 63.6 | 4847 |
| 165 | -27.10, 58.98 | 21.91, 21.31 | 0.95, 13.07 | 76.7 51.0 45.4 | 7829 |
| 180 | -12.56, 8.34 | -6.63, 61.07 | 5.95, 10.55 | 75.5 71.3 37.1 | 8525 |
| 195 | 0.49, 3.44 | -7.65, 8.26 | 11.77, 13.24 | 22.7 64.1 41.8 | 4918 |
| 210 | 5.41, 9.06 | -1.16, 19.14 | 0.14, 5.56 | 34.3 54.1 32.0 | 5663 |
| 225 | 11.88, 4.97 | 5.54, 5.51 | 7.59, 7.88 | 32.7 26.1 32.5 | 2891 |
| 240 | 5.95, 15.46 | -6.54, 12.83 | 6.14, 7.57 | 44.7 59.1 31.2 | 6921 |
| 255 | 15.87, 10.09 | 1.40, 3.38 | 5.83, 3.12 | 40.8 18.9 20.8 | 3098 |
| 270 | -4.78, 26.58 | 7.08, 4.60 | 14.59, 8.18 | 61.5 25.8 38.3 | 6612 |
| 285 | -13.47, 17.70 | -2.88, 13.68 | 6.35, 19.67 | 69.5 52.1 49.3 | 11706 |
| 300 | -0.24, 5.46 | 5.27, 4.13 | -3.12, 5.35 | 33.3 22.3 48.8 | 5897 |
| 315 | -2.13, 10.49 | 8.96, 10.21 | -0.73, 5.61 | 47.7 36.9 35.9 | 7708 |
| 330 | -4.21, 7.67 | -0.69, 24.72 | 1.97, 5.60 | 52.8 57.5 27.1 | 10393 |
| 345 | -1.43, 3.45 | -7.21, 4.79 | 1.42, 3.70 | 37.6 70.1 20.4 | 8023 |
| 360 | -0.16, 2.23 | -3.26, 2.34 | 3.59, 4.01 | 22.7 60.7 20.2 | 5953 |
| 375 | 1.23, 2.10 | -1.00, 1.47 | 5.90, 9.28 | 11.8 38.1 34.7 | 5579 |
| 390 | 4.19, 1.82 | 1.26, 1.35 | -4.14, 7.26 | 14.2 6.7 52.6 | 5681 |
| 405 | 4.91, 8.43 | 1.48, 1.52 | -2.48, 3.24 | 33.0 7.6 47.9 | 6676 |
| 420 | -2.86, 5.12 | 1.28, 2.30 | -0.64, 1.66 | 47.4 13.0 29.6 | 7054 |
| 435 | 0.82, 1.29 | 2.38, 1.07 | 0.99, 0.86 | 7.7 6.7 3.7 | 2431 |
| 450 | 2.93, 0.91 | 3.17, 0.72 | 2.18, 0.73 | 8.0 8.5 4.8 | 1334 |
| 465 | 5.22, 1.29 | 4.59, 0.94 | 2.34, 1.69 | 16.2 13.8 9.2 | 1987 |
| 480 | 7.82, 3.39 | 5.57, 2.05 | 2.70, 1.01 | 25.0 18.2 7.5 | 2661 |
| 495 | 7.23, 17.04 | 6.12, 7.45 | 3.84, 0.71 | 46.2 30.9 11.0 | 8052 |
| 510 | -3.79, 4.58 | 1.56, 3.33 | 3.73, 1.59 | 54.0 18.2 12.3 | 7774 |
| 525 | 0.07, 2.51 | 3.28, 2.81 | 4.68, 0.84 | 21.5 15.4 14.0 | 4442 |
| 540 | 1.07, 2.42 | 4.04, 2.00 | 6.05, 1.45 | 14.4 14.2 18.6 | 3764 |
| 555 | 2.13, 2.41 | 6.88, 5.61 | 7.74, 2.18 | 12.6 27.5 23.4 | 4937 |
| 570 | 0.37, 2.13 | -1.55, 4.35 | 10.03, 6.30 | 16.8 38.8 32.0 | 8722 |
| 585 | 1.39, 1.00 | 0.63, 1.39 | -3.30, 13.47 | 4.2 9.7 52.8 | 9799 |
| 600 | 2.53, 0.56 | 2.14, 0.66 | -1.90, 3.57 | 5.7 4.5 41.8 | 5330 |
| 615 | 3.60, 0.61 | 3.25, 0.55 | 0.17, 1.36 | 10.0 8.6 14.8 | 2796 |
| 630 | 4.70, 0.97 | 4.19, 0.67 | 2.10, 1.18 | 14.2 12.1 6.4 | 2057 |
| 645 | 5.95, 2.49 | 5.28, 1.17 | 2.97, 3.39 | 19.9 16.2 17.5 | 4406 |
| 660 | 7.42, 3.68 | 6.81, 1.88 | 1.24, 1.63 | 24.7 21.0 8.6 | 4554 |
| 675 | 3.24, 13.34 | 7.80, 7.22 | 2.39, 1.91 | 43.3 31.4 10.3 | 11472 |
| 690 | -2.90, 3.58 | 2.39, 5.28 | 1.75, 1.24 | 50.4 25.4 6.0 | 10654 |
| 705 | -0.19, 1.34 | -0.09, 6.91 | 2.29, 1.12 | 21.3 36.4 6.6 | 9183 |
| 720 | 1.38, 0.98 | -0.17, 2.55 | 2.82, 0.80 | 4.2 23.9 7.4 | 5433 |
| 735 | 2.81, 1.43 | 1.62, 1.25 | 3.72, 0.78 | 9.2 5.9 10.6 | 3313 |
| 750 | 1.65, 3.51 | 3.38, 1.72 | 4.72, 1.89 | 18.9 11.7 15.8 | 6079 |
| 765 | 1.19, 1.52 | 2.92, 4.03 | 2.89, 3.14 | 7.9 20.1 16.4 | 7850 |
| 780 | 2.42, 1.18 | 1.37, 2.29 | 3.51, 3.01 | 7.2 12.7 16.5 | 6280 |
| 795 | 3.24, 2.57 | 3.23, 2.24 | 1.78, 2.26 | 14.4 13.2 11.9 | 6665 |
| 810 | 1.73, 3.78 | 2.52, 5.89 | 2.74, 1.85 | 20.1 27.4 10.6 | 10276 |
| 825 | -0.06, 1.88 | -1.22, 2.58 | 2.83, 2.22 | 20.3 36.2 12.4 | 10485 |
| 840 | 0.84, 0.80 | 0.12, 1.15 | 3.16, 3.31 | 3.9 15.0 17.3 | 6911 |
| 855 | 1.47, 0.57 | 0.67, 0.64 | 1.65, 2.83 | 2.1 3.7 15.3 | 5328 |
| 870 | 1.86, 0.80 | 1.28, 0.48 | 1.89, 2.59 | 4.1 1.4 13.7 | 4765 |
| 885 | 1.60, 0.78 | 1.52, 0.46 | 0.15, 2.80 | 3.4 1.9 22.1 | 6073 |
| 900 | 1.71, 0.39 | 1.73, 0.29 | 0.35, 0.92 | 2.3 2.1 9.7 | 3100 |
| 915 | 2.04, 0.21 | 2.04, 0.19 | 1.06, 0.42 | 3.2 3.2 1.0 | 1298 |
| 930 | 2.31, 0.16 | 2.31, 0.17 | 1.52, 0.26 | 4.3 4.3 1.3 | 835 |
| 945 | 2.56, 0.16 | 2.57, 0.19 | 1.85, 0.20 | 5.4 5.4 2.5 | 720 |
| 960 | 2.81, 0.20 | 2.87, 0.26 | 2.13, 0.19 | 6.4 6.7 3.6 | 819 |
| 975 | 3.12, 0.33 | 3.25, 0.54 | 2.40, 0.30 | 7.8 8.5 4.8 | 1386 |
| 990 | 3.45, 0.79 | 3.16, 1.48 | 2.34, 0.70 | 9.7 10.4 5.4 | 3497 |
| 1005 | 3.13, 1.85 | 2.33, 1.55 | 2.05, 0.34 | 11.5 8.5 3.5 | 4658 |
| 1020 | 1.90, 1.43 | 1.79, 0.93 | 2.24, 0.17 | 7.2 4.5 4.0 | 3759 |
| 1035 | 1.77, 0.59 | 1.92, 0.39 | 2.38, 0.10 | 3.0 3.0 4.6 | 1688 |
| 1050 | 2.10, 0.25 | 2.19, 0.19 | 2.50, 0.07 | 3.5 3.8 5.1 | 743 |
| 1065 | 2.33, 0.14 | 2.38, 0.11 | 2.59, 0.05 | 4.4 4.6 5.5 | 442 |
| 1080 | 2.49, 0.09 | 2.52, 0.08 | 2.67, 0.04 | 5.0 5.2 5.8 | 310 |
| 1095 | 2.61, 0.07 | 2.63, 0.06 | 2.74, 0.04 | 5.5 5.6 6.1 | 238 |
| 1110 | 2.70, 0.05 | 2.72, 0.05 | 2.80, 0.03 | 5.9 6.0 6.4 | 193 |
| 1125 | 2.78, 0.04 | 2.79, 0.04 | 2.86, 0.03 | 6.3 6.3 6.6 | 163 |
| 1140 | 2.85, 0.04 | 2.86, 0.04 | 2.91, 0.03 | 6.5 6.6 6.8 | 141 |
| 1155 | 2.91, 0.03 | 2.91, 0.03 | 2.95, 0.02 | 6.8 6.8 7.0 | 124 |
| 1170 | 2.96, 0.03 | 2.97, 0.03 | 3.00, 0.02 | 7.0 7.0 7.2 | 111 |
| 1185 | 3.01, 0.03 | 3.01, 0.03 | 3.03, 0.02 | 7.2 7.2 7.3 | 101 |

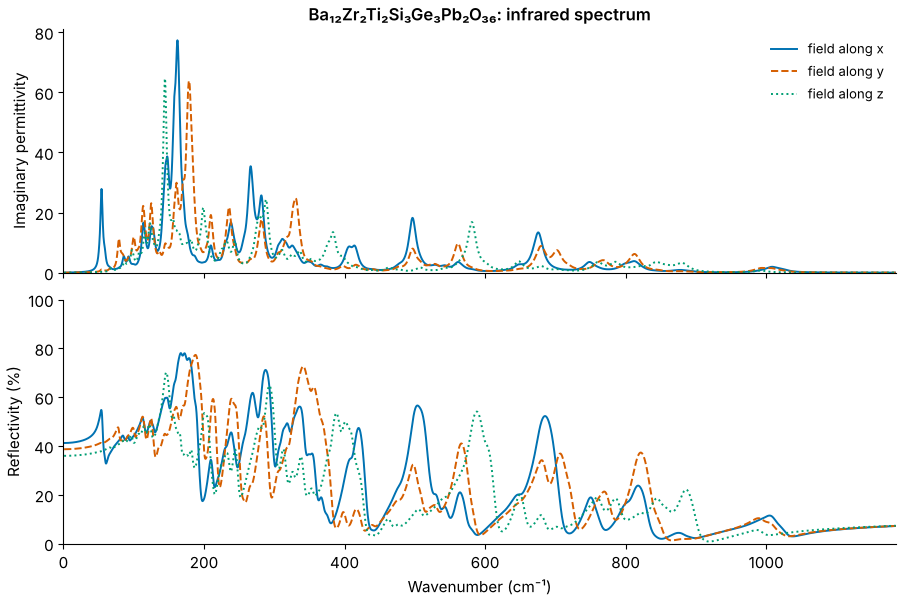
The imaginary permittivity (top) and the reflectivity at normal incidence (bottom) of polymorph F1 of Ba12Zr2Ti2Si3Ge3Pb2O36, for light polarised along each Cartesian axis. Each line has an assumed width of 3 cm⁻¹ plus 2% of its frequency.

Without damping, the widest bands of negative permittivity are 676–702 cm⁻¹ along x; 813–837 cm⁻¹ along y; 582–598 cm⁻¹ along z.

## Error bars

The whole strength is 53897 ± 46 km/mol per formula unit. Worked out again, it changes by 45.7 with the Born charges raised by the program's estimate of their error. With the field's response in HSE06 instead it is 53750 km/mol per formula unit, which the error bar leaves out.

The error bars are numerical, and rounded up. They leave out the functional's own error, which is usually the larger, and all effects of temperature.

## Limits

Widths are assumed. Overtones, combinations, free carriers and the shifts that a powder's grains cause are left out.
